# The vibrations of CoRe6Au

CoRe6Au is treated as an alloy, with no charges. These are the harmonic vibrations of its low states, in a learned interatomic potential.

## S1, at 0.0 meV/atom

Harmonic phonons, in a supercell of 64 atoms: the mean frequency is 4.96 THz and the highest 7.89 THz.
At Γ, in THz: 0.00 0.00 0.00 2.35 2.55 3.04 3.14 3.17 3.28 3.34 3.51 3.97 4.17 4.26 4.26 4.27 4.35 4.39 4.45 4.59 4.76 4.83 4.96 5.07 5.12 5.16 5.20 5.26 5.39 5.40 5.51 5.54 5.57 5.60 5.61 5.61 5.74 5.77 5.96 6.09 6.15 6.28 6.30 6.31 7.07 7.09 7.66 7.88
At the few wave vectors tested for instability, no mode lies below 0.3i THz.
The zero-point energy is 30.8 meV/atom. The vibrational free energy is -19.2 meV/atom at 300 K and -319.0 at 900 K, with entropies of 3.91 and 7.13 k per atom.

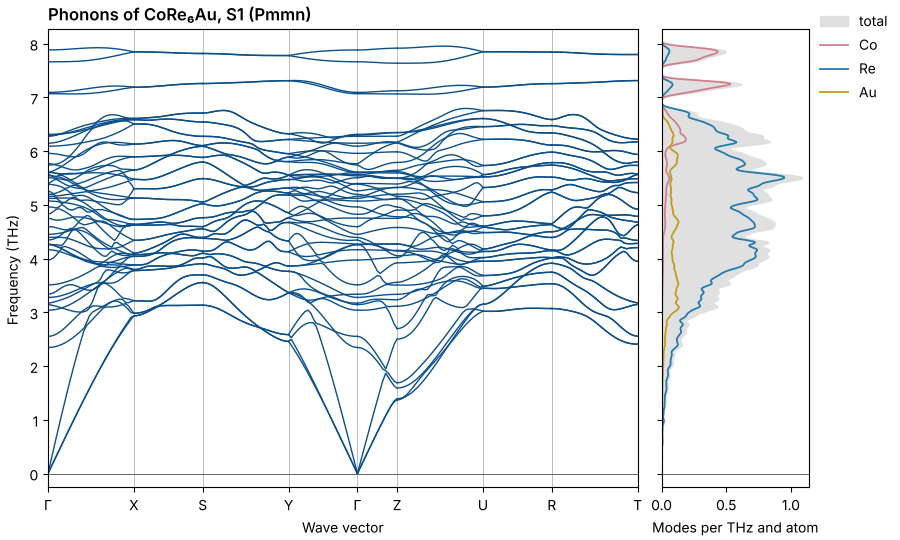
The phonon dispersion of S1, the lowest state, and its density of states by element, from finite displacements in a supercell of 512 atoms in the learned potential, with no splitting of longitudinal and transverse optical modes at Γ. No branch is imaginary. The top tenth of the frequency range, which ends near 8.0 THz, is 87% Co by kinetic energy, and the lowest 15% of the modes are 75% Re and 23% Au.

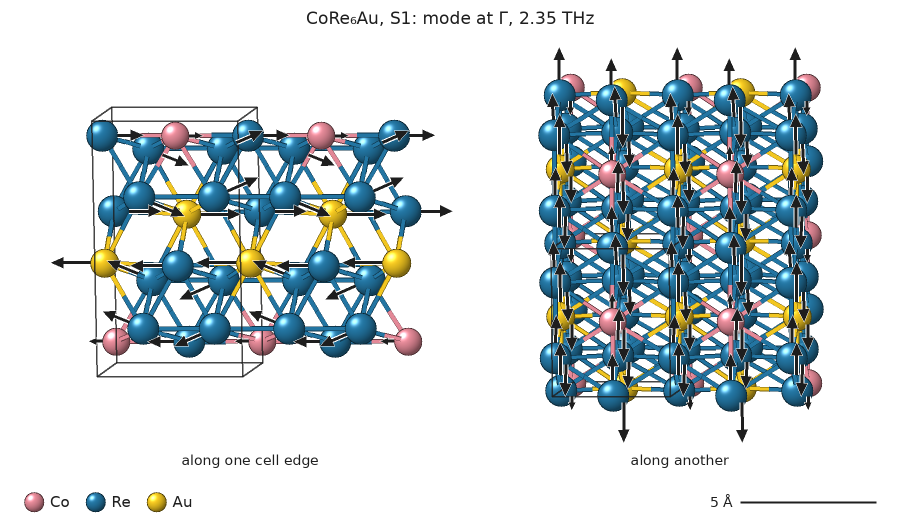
The lowest optical mode at Γ, in S1: 2.35 THz (78 cm⁻¹). By kinetic energy it is 76% Re and 23% Au. The arrows give the atoms' displacements, much enlarged and seen along two edges of the cell. Those under 15% of the largest are left out.

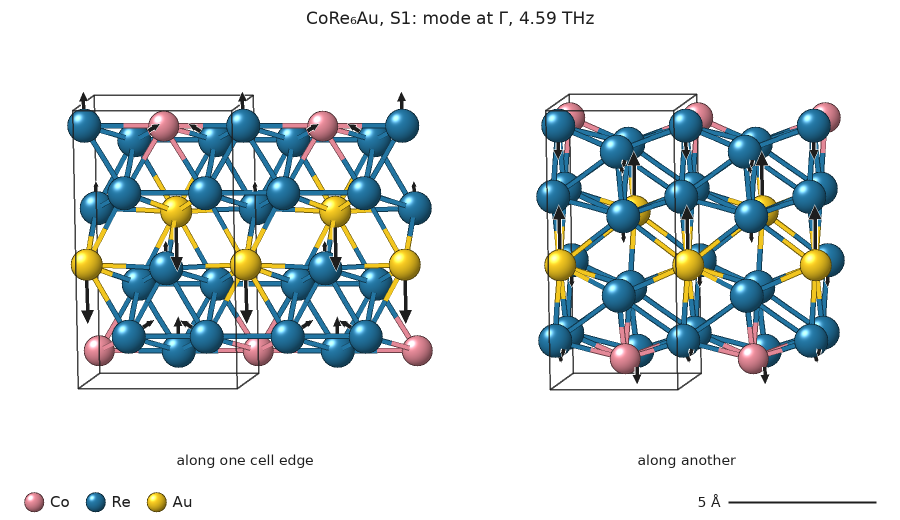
The mode at Γ in which Au carries most of the motion, in S1: 4.59 THz (153 cm⁻¹). By kinetic energy it is 71% Au and 29% Re. The arrows give the atoms' displacements, much enlarged and seen along two edges of the cell. Those under 15% of the largest are left out.

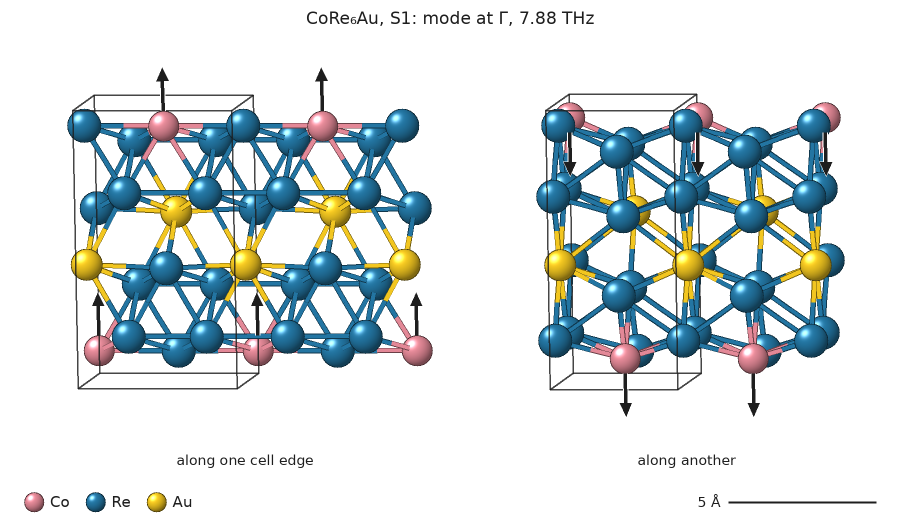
The highest mode at Γ, in S1: 7.88 THz (263 cm⁻¹). By kinetic energy it is 88% Co and 12% Re. The arrows give the atoms' displacements, much enlarged and seen along two edges of the cell. Those under 15% of the largest are left out.

## S59, at +4.2 meV/atom

Harmonic phonons, in a supercell of 192 atoms: the mean frequency is 4.92 THz and the highest 7.88 THz.
At the few wave vectors tested for instability, no mode lies below 0.3i THz.
The zero-point energy is 30.5 meV/atom. The vibrational free energy is -19.8 meV/atom at 300 K and -320.6 at 900 K, with entropies of 3.93 and 7.15 k per atom.

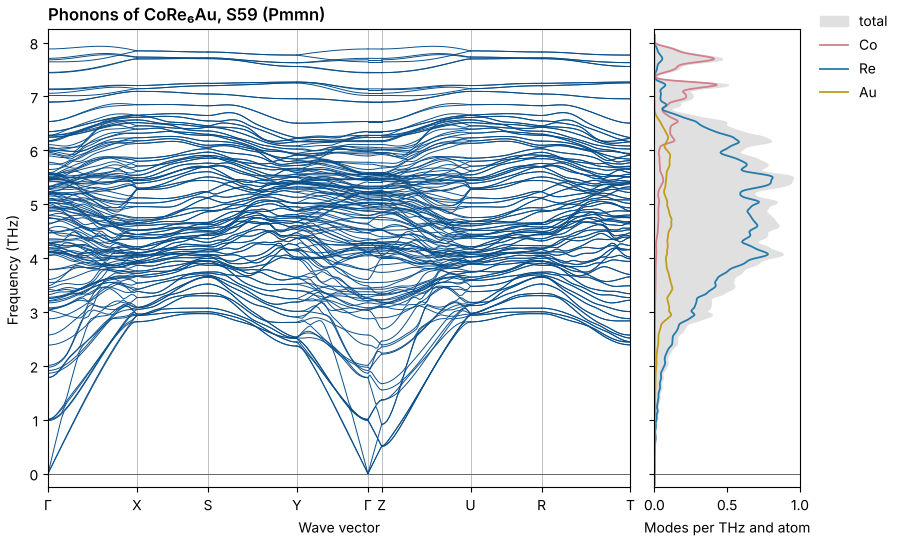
The phonon dispersion of S59, at +4.2 meV/atom, and its density of states by element, from finite displacements in a supercell of 1536 atoms in the learned potential, with no splitting of longitudinal and transverse optical modes at Γ. No branch is imaginary. The top tenth of the frequency range, which ends near 7.9 THz, is 87% Co by kinetic energy, and the lowest 15% of the modes are 76% Re and 22% Au.
